# Infrared spectrum and reflectivity: CsAl3HgH12, polymorph F1

The nominal charges in CsAl3HgH12 are Cs +1, Al +3, Hg +2 and H -1.

The state of this polymorph that was run is F1-1.

## The lines

A vibration absorbs infrared light if it moves charge. Its dipole p is the sum over the atoms of the Born charge times the mass-weighted eigenvector over the root of the mass. The modes are from r²SCAN+rVV10 and the Born charges from r²SCAN, both in our DFT code. A line's strength, averaged over directions, is 974.88 |p|² in km/mol of cells, with p in e/√amu. For the strongest, at 1693 cm⁻¹ (A), that is 974.88 × 5.45239 = 5315.4 km/mol, or 2657.7 for each of the cell's 2 formula units.

| cm⁻¹ | µm | Symmetry | Strength (km/mol per formula unit) | Share of all (%) | Share along x, y, z (%) | Kinetic energy and motion |
| --- | --- | --- | --- | --- | --- | --- |
| 30.4 | 328.6 | A | 0.421 | 0.0 | 99 1 0 | Hg 49%, Cs 39% |
| 33.2 | 301.6 | A | 0.0719 | 0.0 | 8 66 27 | Hg 88% |
| 35.8 | 279.7 | A | 0.132 | 0.0 | 96 4 0 | Hg 71%, Cs 20% |
| 36.0 | 277.8 | A | 0.0306 | 0.0 | 64 23 13 | Hg 61%, Cs 32% |
| 43.5 | 229.7 | A | 0.143 | 0.0 | 3 95 2 | Hg 85% |
| 46.9 | 213.4 | A | 0.306 | 0.0 | 11 88 1 | Cs 63%, Hg 29% |
| 48.3 | 207.0 | A | 3.75 | 0.0 | 99 1 0 | Cs 57%, Hg 30% |
| 59.8 | 167.2 | A | 17.6 | 0.1 | 99 1 0 | Cs 50%, Al 41% |
| 62.8 | 159.3 | A | 2.96 | 0.0 | 27 71 2 | Cs 54%, Al 28%, Hg 15% |
| 68.1 | 146.8 | A | 2.04 | 0.0 | 2 96 2 | Cs 78%, Hg 15% |
| 71.2 | 140.5 | A | 9.13 | 0.0 | 1 92 7 | Cs 53%, Al 33% |
| 105.8 | 94.5 | A | 66.7 | 0.2 | 0 0 100 | Al 58%, Cs 33% |
| 132.1 | 75.7 | A | 3.00 | 0.0 | 15 85 0 | H 88%; shifts H₂ groups |
| 137.3 | 72.9 | A | 0.696 | 0.0 | 44 53 3 | Al 81%, H 18% |
| 151.9 | 65.8 | A | 0.595 | 0.0 | 9 91 0 | Al 70%, H 29% |
| 162.5 | 61.5 | A | 1.98 | 0.0 | 11 23 65 | H 78%, Al 21% |
| 182.3 | 54.9 | A | 0.143 | 0.0 | 81 18 0 | H 94% |
| 194.7 | 51.4 | A | 0.0564 | 0.0 | 17 0 82 | Al 84%, H 16% |
| 220.2 | 45.4 | A | 1.52 | 0.0 | 21 79 0 | Al 61%, H 39% |
| 224.6 | 44.5 | A | 1.43 | 0.0 | 5 56 39 | Al 83%, H 16% |
| 233.0 | 42.9 | A | 7.76 | 0.0 | 5 94 1 | H 55%, Al 44% |
| 234.2 | 42.7 | A | 4.65 | 0.0 | 94 6 0 | H 88% |
| 247.9 | 40.3 | A | 0.0813 | 0.0 | 92 2 6 | Al 89% |
| 261.4 | 38.3 | A | 4.50 | 0.0 | 0 98 2 | Al 81%, H 19% |
| 267.5 | 37.4 | A | 14.0 | 0.1 | 5 95 0 | Al 75%, H 25% |
| 269.4 | 37.1 | A | 42.1 | 0.2 | 1 99 0 | Al 90% |
| 274.4 | 36.4 | A | 45.1 | 0.2 | 0 99 1 | Al 93% |
| 282.6 | 35.4 | A | 4.39 | 0.0 | 3 84 12 | H 74%, Al 26% |
| 308.4 | 32.4 | A | 5.20 | 0.0 | 22 12 66 | H 96% |
| 320.4 | 31.2 | A | 45.4 | 0.2 | 7 90 3 | H 62%, Al 37% |
| 327.1 | 30.6 | A | 28.9 | 0.1 | 0 100 0 | Al 86% |
| 332.3 | 30.1 | A | 23.1 | 0.1 | 31 66 2 | Al 57%, H 43% |
| 334.4 | 29.9 | A | 102 | 0.4 | 99 1 0 | Al 57%, H 42% |
| 345.7 | 28.9 | A | 39.7 | 0.1 | 99 1 0 | H 61%, Al 39% |
| 376.9 | 26.5 | A | 2.25 | 0.0 | 1 4 95 | Al 88% |
| 384.0 | 26.0 | A | 0.280 | 0.0 | 1 4 95 | Al 91% |
| 398.7 | 25.1 | A | 25.5 | 0.1 | 66 33 1 | H 95% |
| 440.3 | 22.7 | A | 133 | 0.5 | 46 54 0 | H 98%; turns H₂ groups |
| 490.2 | 20.4 | A | 0.288 | 0.0 | 6 38 56 | H 95% |
| 551.2 | 18.1 | A | 18.6 | 0.1 | 100 0 0 | H 98% |
| 561.1 | 17.8 | A | 3.75 | 0.0 | 1 13 86 | H 97% |
| 579.5 | 17.3 | A | 34.4 | 0.1 | 99 1 0 | H 99% |
| 590.9 | 16.9 | A | 31.8 | 0.1 | 1 94 4 | H 98% |
| 611.9 | 16.3 | A | 517 | 1.9 | 92 7 1 | H 97% |
| 614.0 | 16.3 | A | 2144 | 7.7 | 99 1 0 | H 96% |
| 632.2 | 15.8 | A | 1454 | 5.2 | 99 1 0 | H 97% |
| 637.0 | 15.7 | A | 2521 | 9.0 | 0 99 1 | H 97% |
| 642.3 | 15.6 | A | 67.7 | 0.2 | 72 27 1 | H 100% |
| 672.5 | 14.9 | A | 25.3 | 0.1 | 1 8 91 | H 96% |
| 676.7 | 14.8 | A | 6.41 | 0.0 | 43 55 2 | H 99% |
| 678.1 | 14.7 | A | 1583 | 5.7 | 0 92 8 | H 94% |
| 699.3 | 14.3 | A | 3.25 | 0.0 | 13 37 51 | H 97% |
| 725.5 | 13.8 | A | 483 | 1.7 | 100 0 0 | H 96% |
| 727.2 | 13.8 | A | 824 | 2.9 | 100 0 0 | H 94% |
| 742.4 | 13.5 | A | 45.5 | 0.2 | 100 0 0 | H 97% |
| 781.2 | 12.8 | A | 243 | 0.9 | 100 0 0 | H 99% |
| 790.4 | 12.7 | A | 256 | 0.9 | 100 0 0 | H 99% |
| 833.6 | 12.0 | A | 12.6 | 0.0 | 0 2 98 | H 97% |
| 838.8 | 11.9 | A | 1.17 | 0.0 | 97 1 2 | H 92% |
| 858.7 | 11.6 | A | 0.0121 | 0.0 | 22 50 27 | H 100% |
| 920.9 | 10.9 | A | 247 | 0.9 | 0 29 71 | H 95% |
| 923.8 | 10.8 | A | 4.60 | 0.0 | 94 3 3 | H 100% |
| 953.2 | 10.5 | A | 6.18 | 0.0 | 0 35 65 | H 97% |
| 954.5 | 10.5 | A | 698 | 2.5 | 0 31 69 | H 95% |
| 962.7 | 10.4 | A | 1.15 | 0.0 | 31 13 57 | H 97% |
| 973.7 | 10.3 | A | 171 | 0.6 | 0 47 53 | H 98% |
| 987.9 | 10.1 | A | 63.5 | 0.2 | 0 69 31 | H 97% |
| 1018.8 | 9.8 | A | 1620 | 5.8 | 0 38 62 | H 95% |
| 1026.0 | 9.7 | A | 7.74 | 0.0 | 1 81 19 | H 95% |
| 1068.4 | 9.4 | A | 47.0 | 0.2 | 100 0 0 | H 99% |
| 1079.4 | 9.3 | A | 307 | 1.1 | 100 0 0 | H 99% |
| 1109.3 | 9.0 | A | 323 | 1.2 | 0 47 53 | H 99% |
| 1118.9 | 8.9 | A | 19.9 | 0.1 | 0 92 8 | H 99% |
| 1213.2 | 8.2 | A | 709 | 2.5 | 0 28 72 | H 96%; stretches Al–H |
| 1238.0 | 8.1 | A | 608 | 2.2 | 0 36 64 | H 96%; stretches Al–H |
| 1331.6 | 7.5 | A | 18.7 | 0.1 | 0 98 2 | H 100%; stretches Al–H |
| 1351.9 | 7.4 | A | 131 | 0.5 | 0 64 36 | H 100%; stretches Al–H |
| 1403.2 | 7.1 | A | 42.0 | 0.2 | 0 19 81 | H 99%; stretches Al–H |
| 1419.6 | 7.0 | A | 900 | 3.2 | 0 56 44 | H 99%; stretches Al–H |
| 1479.0 | 6.8 | A | 59.9 | 0.2 | 0 67 33 | H 100%; stretches Al–H |
| 1487.7 | 6.7 | A | 44.1 | 0.2 | 0 31 69 | H 100%; stretches Al–H |
| 1525.4 | 6.6 | A | 54.7 | 0.2 | 0 85 14 | H 97%; stretches Al–H |
| 1543.6 | 6.5 | A | 1104 | 3.9 | 0 54 46 | H 99%; stretches Al–H |
| 1566.2 | 6.4 | A | 1650 | 5.9 | 0 1 99 | H 98%; stretches Al–H |
| 1588.7 | 6.3 | A | 11.9 | 0.0 | 97 1 1 | H 99%; stretches Al–H |
| 1598.4 | 6.3 | A | 1116 | 4.0 | 100 0 0 | H 99%; stretches Al–H |
| 1623.6 | 6.2 | A | 73.5 | 0.3 | 0 99 1 | H 97%; stretches Al–H |
| 1650.9 | 6.1 | A | 1333 | 4.8 | 0 100 0 | H 99%; stretches Al–H |
| 1669.6 | 6.0 | A | 1070 | 3.8 | 0 97 3 | H 99%; stretches Al–H |
| 1685.2 | 5.9 | A | 930 | 3.3 | 98 2 0 | H 98%; stretches Al–H |
| 1691.9 | 5.9 | A | 645 | 2.3 | 11 8 80 | H 97%; stretches Al–H |
| 1693.5 | 5.9 | A | 2658 | 9.5 | 99 0 0 | H 98%; stretches Al–H |
| 1769.9 | 5.6 | A | 8.89 | 0.0 | 0 44 56 | H 99%; stretches Al–H |
| 1847.9 | 5.4 | A | 240 | 0.9 | 0 1 99 | H 99%; stretches Al–H |
| 1853.2 | 5.4 | A | 19.6 | 0.1 | 2 14 83 | H 99%; stretches Al–H |
| 1919.4 | 5.2 | A | 1.98 | 0.0 | 11 8 81 | H 100%; stretches Al–H |
| 1948.9 | 5.1 | A | 41.7 | 0.1 | 0 15 85 | H 100%; stretches Al–H |
| 4270.1 | 2.3 | A | 32.4 | 0.1 | 2 10 88 | H 100%; stretches H–H |
| 4290.4 | 2.3 | A | 13.4 | 0.0 | 0 4 95 | H 100%; stretches H–H |

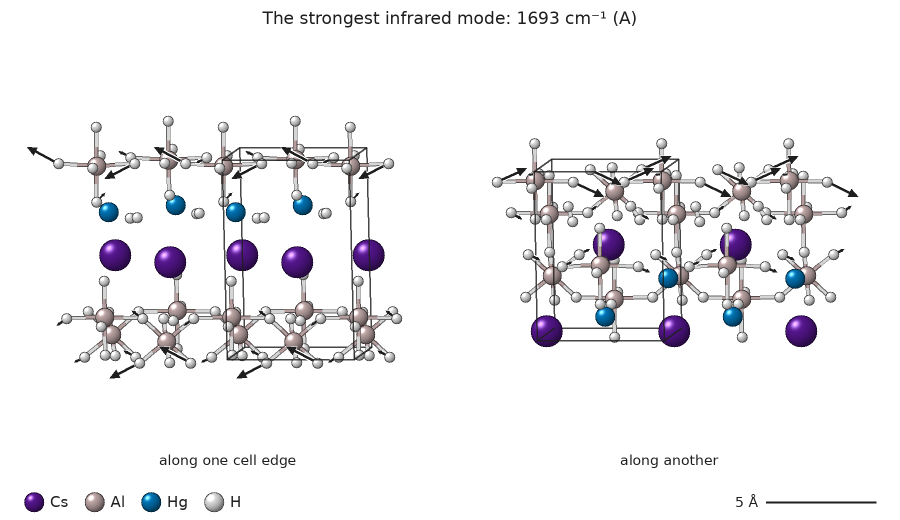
The strongest infrared mode of polymorph F1 of CsAl3HgH12, at 1693 cm⁻¹ (A). Its kinetic energy and motion: H 98%; stretches Al–H. The arrows give the atoms' displacements, much enlarged and seen along two edges of the cell. Those under 15% of the largest are left out.

## The spectrum

A line's oscillator tensor is S(αβ) = 4π(e²/4πε₀) p(α) p(β)/V, with e²/4πε₀ = 14.400 eV Å and V = 420.52 Å³, times 521.47² to put it in cm⁻². With ε∞, from the permittivity's run, in the last row:

| cm⁻¹ | S xx | yy | zz | yz | xz | xy |
| --- | --- | --- | --- | --- | --- | --- |
| 30.4 | 100 | 1 | 0 | 0 | -4 | -9 |
| 33.2 | 1 | 11 | 5 | 7 | 2 | 4 |
| 35.8 | 30 | 1 | 0 | 0 | -1 | -6 |
| 36.0 | 5 | 2 | 1 | -1 | 2 | -3 |
| 43.5 | 1 | 33 | 1 | -5 | -1 | 6 |
| 46.9 | 8 | 65 | 1 | -7 | -2 | 23 |
| 48.3 | 895 | 5 | 0 | 1 | -10 | -69 |
| 59.8 | 4172 | 52 | 1 | 6 | -58 | -466 |
| 62.8 | 189 | 505 | 16 | 89 | 55 | 309 |
| 68.1 | 9 | 470 | 11 | 71 | -10 | -64 |
| 71.2 | 21 | 2008 | 163 | 573 | 59 | 205 |
| 105.8 | 1 | 65 | 15939 | -1021 | -115 | 7 |
| 132.1 | 108 | 611 | 1 | 24 | -10 | -257 |
| 137.3 | 73 | 89 | 5 | -21 | 19 | -81 |
| 151.9 | 13 | 129 | 0 | -2 | -1 | 42 |
| 162.5 | 54 | 111 | 311 | -186 | 130 | -78 |
| 182.3 | 28 | 6 | 0 | -1 | -2 | 13 |
| 194.7 | 2 | 0 | 11 | 1 | 5 | 0 |
| 220.2 | 77 | 288 | 0 | -1 | -1 | 149 |
| 224.6 | 16 | 193 | 135 | -161 | -46 | 55 |
| 233.0 | 91 | 1757 | 13 | 152 | 35 | 401 |
| 234.2 | 1049 | 64 | 3 | 14 | -58 | -260 |
| 247.9 | 18 | 0 | 1 | 1 | 5 | 2 |
| 261.4 | 1 | 1061 | 20 | -144 | 3 | -25 |
| 267.5 | 165 | 3203 | 4 | -106 | -24 | 726 |
| 269.4 | 106 | 9980 | 30 | -550 | 57 | -1028 |
| 274.4 | 0 | 10752 | 69 | -859 | -2 | 25 |
| 282.6 | 36 | 889 | 130 | -339 | -69 | 180 |
| 308.4 | 272 | 154 | 822 | 356 | -472 | -204 |
| 320.4 | 735 | 9796 | 359 | 1876 | 514 | 2683 |
| 327.1 | 5 | 6930 | 3 | 143 | 4 | 195 |
| 332.3 | 1745 | 3674 | 130 | -692 | 477 | -2532 |
| 334.4 | 24374 | 185 | 0 | 4 | 51 | 2125 |
| 345.7 | 9409 | 99 | 13 | 35 | -346 | -964 |
| 376.9 | 4 | 24 | 512 | 110 | 44 | 10 |
| 384.0 | 1 | 2 | 64 | 12 | 8 | 1 |
| 398.7 | 4020 | 2019 | 90 | -427 | -603 | 2849 |
| 440.3 | 14524 | 17343 | 28 | -702 | 643 | -15871 |
| 490.2 | 4 | 26 | 38 | 32 | -13 | -11 |
| 551.2 | 4444 | 0 | 11 | 2 | 217 | 40 |
| 561.1 | 11 | 115 | 773 | 299 | 93 | 36 |
| 579.5 | 8215 | 48 | 6 | -16 | -213 | 629 |
| 590.9 | 100 | 7195 | 339 | 1562 | -184 | -850 |
| 611.9 | 114261 | 8459 | 1467 | 3523 | -12949 | -31089 |
| 614.0 | 510962 | 3496 | 257 | 949 | 11469 | 42263 |
| 632.2 | 346148 | 2832 | 25 | 268 | -2958 | -31309 |
| 637.0 | 194 | 599386 | 5599 | 57931 | 1042 | 10780 |
| 642.3 | 11767 | 4377 | 108 | 687 | 1126 | 7177 |
| 672.5 | 66 | 474 | 5538 | 1619 | -605 | -177 |
| 676.7 | 666 | 848 | 24 | 143 | 126 | 751 |
| 678.1 | 0 | 351138 | 28868 | 100680 | 62 | 215 |
| 699.3 | 99 | 285 | 395 | -336 | 198 | -168 |
| 725.5 | 115844 | 2 | 1 | 2 | -390 | -473 |
| 727.2 | 197698 | 12 | 2 | 5 | 637 | 1523 |
| 742.4 | 10921 | 0 | 6 | -1 | -253 | 33 |
| 781.2 | 58379 | 21 | 1 | 6 | -296 | -1101 |
| 790.4 | 61521 | 2 | 1 | 2 | -266 | -371 |
| 833.6 | 7 | 56 | 2962 | -407 | 148 | -20 |
| 838.8 | 272 | 2 | 6 | -3 | -42 | 21 |
| 858.7 | 1 | 1 | 1 | -1 | 1 | -1 |
| 920.9 | 12 | 17226 | 41975 | -26890 | 719 | -461 |
| 923.8 | 1039 | 29 | 35 | -32 | -192 | 174 |
| 953.2 | 1 | 514 | 968 | -706 | 37 | -27 |
| 954.5 | 7 | 51283 | 116330 | -77238 | 927 | -616 |
| 962.7 | 85 | 35 | 156 | -73 | -115 | 54 |
| 973.7 | 3 | 19072 | 21906 | -20440 | -236 | 221 |
| 987.9 | 2 | 10499 | 4754 | -7065 | -92 | 137 |
| 1018.8 | 1 | 149687 | 239234 | -189236 | -462 | 366 |
| 1026.0 | 14 | 1498 | 346 | 720 | 71 | 147 |
| 1068.4 | 11263 | 9 | 3 | -5 | 197 | -312 |
| 1079.4 | 73757 | 1 | 1 | -1 | 206 | -330 |
| 1109.3 | 5 | 36280 | 41140 | -38634 | -458 | 430 |
| 1118.9 | 9 | 4387 | 373 | -1279 | 58 | -198 |
| 1213.2 | 1 | 47466 | 122654 | 76301 | -329 | -205 |
| 1238.0 | 0 | 52010 | 94045 | 69938 | 48 | 36 |
| 1331.6 | 2 | 4405 | 88 | 624 | 14 | 100 |
| 1351.9 | 2 | 20109 | 11311 | -15081 | 145 | -194 |
| 1403.2 | 1 | 1942 | 8139 | -3975 | -66 | 32 |
| 1419.6 | 1 | 121573 | 94595 | -107239 | 274 | -311 |
| 1479.0 | 0 | 9657 | 4733 | -6761 | -17 | 24 |
| 1487.7 | 1 | 3271 | 7315 | -4891 | 90 | -60 |
| 1525.4 | 12 | 11227 | 1899 | -4618 | -152 | 371 |
| 1543.6 | 5 | 141959 | 123039 | 132161 | -771 | -828 |
| 1566.2 | 79 | 2350 | 393783 | 30423 | -5577 | -431 |
| 1588.7 | 2784 | 35 | 41 | -38 | -337 | 313 |
| 1598.4 | 267832 | 45 | 47 | 46 | 3567 | 3484 |
| 1623.6 | 0 | 17444 | 194 | 1838 | -3 | -24 |
| 1650.9 | 557 | 319389 | 0 | -308 | 13 | -13341 |
| 1669.6 | 0 | 249067 | 7718 | 43845 | 11 | 60 |
| 1685.2 | 218225 | 5054 | 1 | 57 | 375 | 33210 |
| 1691.9 | 17182 | 13060 | 124646 | -40347 | -46279 | 14980 |
| 1693.5 | 632827 | 2011 | 3170 | -2524 | 44788 | -35670 |
| 1769.9 | 9 | 931 | 1193 | 1054 | 104 | 92 |
| 1847.9 | 4 | 299 | 57391 | 4141 | 495 | 36 |
| 1853.2 | 106 | 680 | 3908 | -1630 | 644 | -269 |
| 1919.4 | 51 | 38 | 386 | -122 | 140 | -44 |
| 1948.9 | 0 | 1496 | 8519 | 3570 | 57 | 24 |
| 4270.1 | 174 | 784 | 6822 | 2313 | -1088 | -369 |
| 4290.4 | 10 | 135 | 3061 | 643 | -172 | -36 |
| ε∞ | 4.197 | 3.779 | 3.608 | -0.020 | -0.005 | -0.033 |

Each line is a damped oscillator, which adds S/(ω₀² − ω² − iγω) to ε∞. A harmonic calculation gives no γ, so for drawing and tabulating the curves it is set to 3 cm⁻¹ plus 2% of ω₀, which is a setting and not a result. The peaks' heights rest on that, and their areas don't. With the complex index N = √ε, the reflectivity at normal incidence is |(N − 1)/(N + 1)|² and the absorption coefficient is 4πω Im N, with ω in cm⁻¹. Where a line is strong enough for its longitudinal frequency to lie well above it compared with the damping, the real part of the permittivity along its polarisation is negative over much of the range between the two, so light of that polarisation is strongly reflected there (a reststrahlen band), with a peak reflectivity that depends on the assumed damping. The permittivity has off-diagonal entries, which mix the polarisations, so these curves from its diagonal are approximate.

| cm⁻¹ | ε xx (real, imaginary) | ε yy (real, imaginary) | ε zz (real, imaginary) | Reflectivity along x, y, z (%) | Mean absorption (cm⁻¹) |
| --- | --- | --- | --- | --- | --- |
| 40 | 11.70, 0.52 | 8.73, 0.15 | 6.42, 0.04 | 30.0 24.4 18.8 | 18.4 |
| 80 | 6.84, 0.22 | 5.79, 0.47 | 7.90, 0.32 | 20.0 17.1 22.6 | 66.1 |
| 120 | 8.29, 0.06 | 7.63, 0.09 | -0.07, 0.92 | 23.5 21.9 19.0 | 367 |
| 160 | 8.66, 0.08 | 7.75, 0.14 | 3.77, 0.26 | 24.3 22.2 10.3 | 70.8 |
| 200 | 9.02, 0.06 | 8.33, 0.10 | 4.18, 0.03 | 25.0 23.6 11.8 | 30.4 |
| 240 | 9.08, 0.27 | 8.84, 0.51 | 4.40, 0.03 | 25.2 24.7 12.6 | 139 |
| 280 | 9.98, 0.18 | 4.16, 2.84 | 4.58, 0.08 | 26.9 16.9 13.2 | 831 |
| 320 | 12.43, 1.29 | 8.59, 4.24 | 4.53, 0.18 | 31.3 27.4 13.0 | 1244 |
| 360 | 7.72, 0.71 | 6.86, 0.26 | 4.67, 0.03 | 22.3 20.0 13.5 | 277 |
| 400 | 9.69, 1.14 | 7.99, 0.64 | 4.69, 0.04 | 26.6 22.9 13.6 | 514 |
| 440 | 10.78, 3.05 | 8.55, 3.50 | 4.80, 0.03 | 29.6 26.4 13.9 | 1938 |
| 480 | 11.86, 0.44 | 8.91, 0.31 | 4.90, 0.03 | 30.3 24.8 14.3 | 242 |
| 520 | 14.73, 0.74 | 10.67, 0.41 | 5.01, 0.03 | 34.4 28.2 14.6 | 362 |
| 560 | 20.23, 2.19 | 13.62, 0.89 | 5.17, 0.14 | 40.6 33.0 15.2 | 925 |
| 600 | 43.93, 18.42 | 20.82, 3.67 | 5.42, 0.16 | 56.5 41.5 15.9 | 4513 |
| 640 | -26.67, 23.92 | -8.95, 54.09 | 5.43, 0.69 | 79.2 70.7 16.2 | 30518 |
| 680 | -2.73, 2.83 | -12.66, 31.75 | 4.19, 2.77 | 52.2 68.6 16.8 | 20821 |
| 720 | 10.51, 16.84 | -6.48, 1.76 | 4.62, 0.17 | 45.6 83.7 13.3 | 14384 |
| 760 | -3.95, 3.09 | -1.67, 0.61 | 5.11, 0.10 | 61.0 71.4 15.0 | 10992 |
| 800 | -5.61, 3.36 | 0.47, 0.34 | 5.51, 0.12 | 69.3 4.4 16.2 | 9144 |
| 840 | -1.43, 0.55 | 1.80, 0.26 | 5.85, 0.29 | 69.5 2.4 17.3 | 4836 |
| 880 | 0.27, 0.28 | 2.94, 0.31 | 6.74, 0.38 | 9.6 7.1 19.8 | 1497 |
| 920 | 1.29, 0.24 | 4.01, 1.34 | 7.73, 2.86 | 0.7 12.6 24.1 | 3626 |
| 960 | 2.00, 0.17 | 3.26, 2.77 | 4.36, 5.44 | 3.0 15.2 25.2 | 7694 |
| 1000 | 2.65, 0.18 | 4.67, 2.37 | 7.30, 3.48 | 5.8 16.7 24.2 | 5079 |
| 1040 | 3.49, 0.39 | 0.12, 1.69 | -0.32, 2.59 | 9.3 17.2 25.5 | 9596 |
| 1080 | 2.48, 3.07 | 2.39, 0.56 | 2.89, 0.73 | 15.9 5.2 7.5 | 5652 |
| 1120 | 2.26, 0.32 | 2.07, 1.11 | 2.80, 1.17 | 4.3 5.9 8.3 | 3854 |
| 1160 | 2.89, 0.13 | 3.06, 0.34 | 4.20, 0.52 | 6.7 7.6 12.1 | 1270 |
| 1200 | 3.25, 0.09 | 4.15, 1.05 | 6.06, 2.37 | 8.2 12.5 19.9 | 3787 |
| 1240 | 3.53, 0.08 | 2.52, 1.89 | 1.78, 3.55 | 9.3 10.4 18.9 | 8456 |
| 1280 | 3.78, 0.08 | 2.96, 0.35 | 2.45, 0.54 | 10.3 7.2 5.4 | 1560 |
| 1320 | 4.01, 0.08 | 3.73, 0.37 | 3.46, 0.33 | 11.2 10.2 9.2 | 1134 |
| 1360 | 4.25, 0.09 | 3.86, 0.71 | 3.97, 0.55 | 12.0 11.0 11.2 | 1931 |
| 1400 | 4.52, 0.11 | 4.95, 1.31 | 4.95, 1.23 | 13.0 15.4 15.3 | 3463 |
| 1440 | 4.84, 0.15 | 2.77, 1.25 | 3.35, 1.10 | 14.1 8.4 9.9 | 4199 |
| 1480 | 5.28, 0.22 | 3.94, 0.77 | 4.66, 0.86 | 15.5 11.4 13.9 | 2725 |
| 1520 | 5.95, 0.40 | 5.07, 1.43 | 6.38, 1.88 | 17.6 15.9 20.0 | 4878 |
| 1560 | 7.24, 1.12 | 3.02, 1.88 | 4.28, 7.82 | 21.3 11.4 31.7 | 14689 |
| 1600 | 5.76, 5.34 | 4.88, 1.27 | -0.20, 1.83 | 25.8 15.1 22.1 | 15533 |
| 1640 | 6.31, 2.35 | 6.56, 5.39 | 1.77, 0.75 | 20.4 26.7 3.6 | 11810 |
| 1680 | 8.48, 10.33 | -1.51, 4.90 | 2.69, 1.78 | 37.0 39.0 10.2 | 27450 |
| 1720 | -3.35, 4.24 | -0.04, 0.96 | 1.26, 0.78 | 51.9 18.2 2.9 | 22581 |
| 1760 | -0.32, 1.00 | 1.11, 0.37 | 2.00, 0.29 | 25.8 0.8 3.2 | 8135 |
| 1800 | 1.01, 0.43 | 1.68, 0.20 | 2.47, 0.25 | 1.1 1.8 5.1 | 2772 |
| 1840 | 1.70, 0.24 | 2.04, 0.13 | 2.69, 0.80 | 1.9 3.1 6.9 | 2929 |
| 1880 | 2.13, 0.16 | 2.26, 0.09 | 2.20, 0.30 | 3.5 4.1 4.0 | 1461 |
| 1920 | 2.42, 0.11 | 2.45, 0.07 | 2.50, 0.14 | 4.7 4.9 5.1 | 835 |
| 1960 | 2.63, 0.08 | 2.57, 0.06 | 2.57, 0.14 | 5.6 5.4 5.4 | 734 |
| 2000 | 2.80, 0.06 | 2.68, 0.04 | 2.69, 0.06 | 6.3 5.8 5.9 | 414 |
| 2040 | 2.93, 0.05 | 2.77, 0.03 | 2.79, 0.04 | 6.9 6.2 6.3 | 309 |
| 2080 | 3.04, 0.04 | 2.85, 0.03 | 2.87, 0.03 | 7.3 6.6 6.6 | 250 |
| 2120 | 3.13, 0.03 | 2.92, 0.02 | 2.93, 0.02 | 7.7 6.8 6.9 | 209 |
| 2160 | 3.21, 0.03 | 2.97, 0.02 | 2.98, 0.02 | 8.0 7.1 7.1 | 179 |
| 2200 | 3.28, 0.02 | 3.02, 0.02 | 3.03, 0.02 | 8.3 7.3 7.3 | 156 |
| 2240 | 3.34, 0.02 | 3.07, 0.02 | 3.07, 0.01 | 8.5 7.5 7.4 | 138 |
| 2280 | 3.39, 0.02 | 3.11, 0.01 | 3.10, 0.01 | 8.8 7.6 7.6 | 123 |
| 2320 | 3.43, 0.02 | 3.14, 0.01 | 3.13, 0.01 | 8.9 7.8 7.7 | 111 |
| 2360 | 3.48, 0.02 | 3.18, 0.01 | 3.16, 0.01 | 9.1 7.9 7.8 | 100 |
| 2400 | 3.51, 0.01 | 3.21, 0.01 | 3.18, 0.01 | 9.3 8.0 7.9 | 91.6 |
| 2440 | 3.55, 0.01 | 3.23, 0.01 | 3.20, 0.01 | 9.4 8.1 8.0 | 84.1 |
| 2480 | 3.58, 0.01 | 3.26, 0.01 | 3.22, 0.01 | 9.5 8.2 8.1 | 77.6 |
| 2520 | 3.61, 0.01 | 3.28, 0.01 | 3.24, 0.01 | 9.6 8.3 8.2 | 71.9 |
| 2560 | 3.63, 0.01 | 3.30, 0.01 | 3.26, 0.01 | 9.7 8.4 8.2 | 66.9 |
| 2600 | 3.66, 0.01 | 3.32, 0.01 | 3.27, 0.01 | 9.8 8.5 8.3 | 62.4 |
| 2640 | 3.68, 0.01 | 3.34, 0.01 | 3.29, 0.01 | 9.9 8.6 8.4 | 58.5 |
| 2680 | 3.70, 0.01 | 3.36, 0.01 | 3.30, 0.01 | 10.0 8.6 8.4 | 54.9 |
| 2720 | 3.72, 0.01 | 3.37, 0.01 | 3.31, 0.00 | 10.1 8.7 8.5 | 51.7 |
| 2760 | 3.74, 0.01 | 3.39, 0.01 | 3.33, 0.00 | 10.1 8.8 8.5 | 48.8 |
| 2800 | 3.76, 0.01 | 3.40, 0.00 | 3.34, 0.00 | 10.2 8.8 8.6 | 46.2 |
| 2840 | 3.77, 0.01 | 3.42, 0.00 | 3.35, 0.00 | 10.3 8.9 8.6 | 43.8 |
| 2880 | 3.79, 0.01 | 3.43, 0.00 | 3.36, 0.00 | 10.3 8.9 8.6 | 41.6 |
| 2920 | 3.80, 0.00 | 3.44, 0.00 | 3.37, 0.00 | 10.4 9.0 8.7 | 39.6 |
| 2960 | 3.81, 0.00 | 3.45, 0.00 | 3.37, 0.00 | 10.4 9.0 8.7 | 37.8 |
| 3000 | 3.83, 0.00 | 3.46, 0.00 | 3.38, 0.00 | 10.5 9.1 8.7 | 36.1 |
| 3040 | 3.84, 0.00 | 3.47, 0.00 | 3.39, 0.00 | 10.5 9.1 8.8 | 34.5 |
| 3080 | 3.85, 0.00 | 3.48, 0.00 | 3.40, 0.00 | 10.6 9.1 8.8 | 33.0 |
| 3120 | 3.86, 0.00 | 3.49, 0.00 | 3.40, 0.00 | 10.6 9.2 8.8 | 31.7 |
| 3160 | 3.87, 0.00 | 3.50, 0.00 | 3.41, 0.00 | 10.6 9.2 8.8 | 30.4 |
| 3200 | 3.88, 0.00 | 3.51, 0.00 | 3.42, 0.00 | 10.7 9.2 8.9 | 29.2 |
| 3240 | 3.89, 0.00 | 3.52, 0.00 | 3.42, 0.00 | 10.7 9.3 8.9 | 28.1 |
| 3280 | 3.90, 0.00 | 3.52, 0.00 | 3.43, 0.00 | 10.7 9.3 8.9 | 27.1 |
| 3320 | 3.91, 0.00 | 3.53, 0.00 | 3.43, 0.00 | 10.8 9.3 8.9 | 26.1 |
| 3360 | 3.92, 0.00 | 3.54, 0.00 | 3.44, 0.00 | 10.8 9.4 9.0 | 25.2 |
| 3400 | 3.92, 0.00 | 3.54, 0.00 | 3.44, 0.00 | 10.8 9.4 9.0 | 24.4 |
| 3440 | 3.93, 0.00 | 3.55, 0.00 | 3.45, 0.00 | 10.9 9.4 9.0 | 23.6 |
| 3480 | 3.94, 0.00 | 3.56, 0.00 | 3.45, 0.00 | 10.9 9.4 9.0 | 22.8 |
| 3520 | 3.95, 0.00 | 3.56, 0.00 | 3.46, 0.00 | 10.9 9.4 9.0 | 22.1 |
| 3560 | 3.95, 0.00 | 3.57, 0.00 | 3.46, 0.00 | 10.9 9.5 9.0 | 21.5 |
| 3600 | 3.96, 0.00 | 3.57, 0.00 | 3.46, 0.00 | 11.0 9.5 9.1 | 20.9 |
| 3640 | 3.96, 0.00 | 3.58, 0.00 | 3.47, 0.00 | 11.0 9.5 9.1 | 20.3 |
| 3680 | 3.97, 0.00 | 3.58, 0.00 | 3.47, 0.00 | 11.0 9.5 9.1 | 19.8 |
| 3720 | 3.98, 0.00 | 3.59, 0.00 | 3.48, 0.00 | 11.0 9.5 9.1 | 19.3 |
| 3760 | 3.98, 0.00 | 3.59, 0.00 | 3.48, 0.00 | 11.0 9.6 9.1 | 18.9 |
| 3800 | 3.99, 0.00 | 3.60, 0.00 | 3.48, 0.00 | 11.1 9.6 9.1 | 18.6 |
| 3840 | 3.99, 0.00 | 3.60, 0.00 | 3.49, 0.00 | 11.1 9.6 9.1 | 18.3 |
| 3880 | 4.00, 0.00 | 3.61, 0.00 | 3.49, 0.00 | 11.1 9.6 9.2 | 18.1 |
| 3920 | 4.00, 0.00 | 3.61, 0.00 | 3.49, 0.00 | 11.1 9.6 9.2 | 18.1 |
| 3960 | 4.00, 0.00 | 3.61, 0.00 | 3.50, 0.00 | 11.1 9.6 9.2 | 18.2 |
| 4000 | 4.01, 0.00 | 3.62, 0.00 | 3.50, 0.00 | 11.1 9.7 9.2 | 18.5 |
| 4040 | 4.01, 0.00 | 3.62, 0.00 | 3.50, 0.00 | 11.2 9.7 9.2 | 19.3 |
| 4080 | 4.02, 0.00 | 3.62, 0.00 | 3.51, 0.00 | 11.2 9.7 9.2 | 21.0 |
| 4120 | 4.02, 0.00 | 3.63, 0.00 | 3.51, 0.00 | 11.2 9.7 9.2 | 24.2 |
| 4160 | 4.02, 0.00 | 3.63, 0.00 | 3.51, 0.00 | 11.2 9.7 9.3 | 31.2 |
| 4200 | 4.03, 0.00 | 3.63, 0.00 | 3.52, 0.01 | 11.2 9.7 9.3 | 48.7 |
| 4240 | 4.03, 0.00 | 3.64, 0.00 | 3.52, 0.02 | 11.2 9.7 9.3 | 97.3 |
| 4280 | 4.03, 0.00 | 3.64, 0.00 | 3.51, 0.03 | 11.2 9.7 9.2 | 144 |
| 4320 | 4.04, 0.00 | 3.64, 0.00 | 3.50, 0.01 | 11.3 9.8 9.2 | 84.0 |
| 4360 | 4.04, 0.00 | 3.64, 0.00 | 3.50, 0.01 | 11.3 9.8 9.2 | 43.5 |
| 4400 | 4.04, 0.00 | 3.65, 0.00 | 3.51, 0.00 | 11.3 9.8 9.2 | 28.2 |
| 4440 | 4.05, 0.00 | 3.65, 0.00 | 3.51, 0.00 | 11.3 9.8 9.2 | 21.5 |
| 4480 | 4.05, 0.00 | 3.65, 0.00 | 3.51, 0.00 | 11.3 9.8 9.3 | 18.0 |
| 4520 | 4.05, 0.00 | 3.65, 0.00 | 3.52, 0.00 | 11.3 9.8 9.3 | 15.8 |
| 4560 | 4.06, 0.00 | 3.66, 0.00 | 3.52, 0.00 | 11.3 9.8 9.3 | 14.4 |
| 4600 | 4.06, 0.00 | 3.66, 0.00 | 3.52, 0.00 | 11.3 9.8 9.3 | 13.4 |
| 4640 | 4.06, 0.00 | 3.66, 0.00 | 3.52, 0.00 | 11.3 9.8 9.3 | 12.7 |
| 4680 | 4.06, 0.00 | 3.66, 0.00 | 3.53, 0.00 | 11.3 9.8 9.3 | 12.0 |
| 4720 | 4.07, 0.00 | 3.67, 0.00 | 3.53, 0.00 | 11.4 9.8 9.3 | 11.5 |
| 4760 | 4.07, 0.00 | 3.67, 0.00 | 3.53, 0.00 | 11.4 9.9 9.3 | 11.1 |
| 4800 | 4.07, 0.00 | 3.67, 0.00 | 3.53, 0.00 | 11.4 9.9 9.3 | 10.7 |
| 4840 | 4.07, 0.00 | 3.67, 0.00 | 3.53, 0.00 | 11.4 9.9 9.3 | 10.4 |
| 4880 | 4.07, 0.00 | 3.67, 0.00 | 3.53, 0.00 | 11.4 9.9 9.3 | 10.1 |
| 4920 | 4.08, 0.00 | 3.68, 0.00 | 3.53, 0.00 | 11.4 9.9 9.3 | 9.83 |
| 4960 | 4.08, 0.00 | 3.68, 0.00 | 3.54, 0.00 | 11.4 9.9 9.3 | 9.58 |

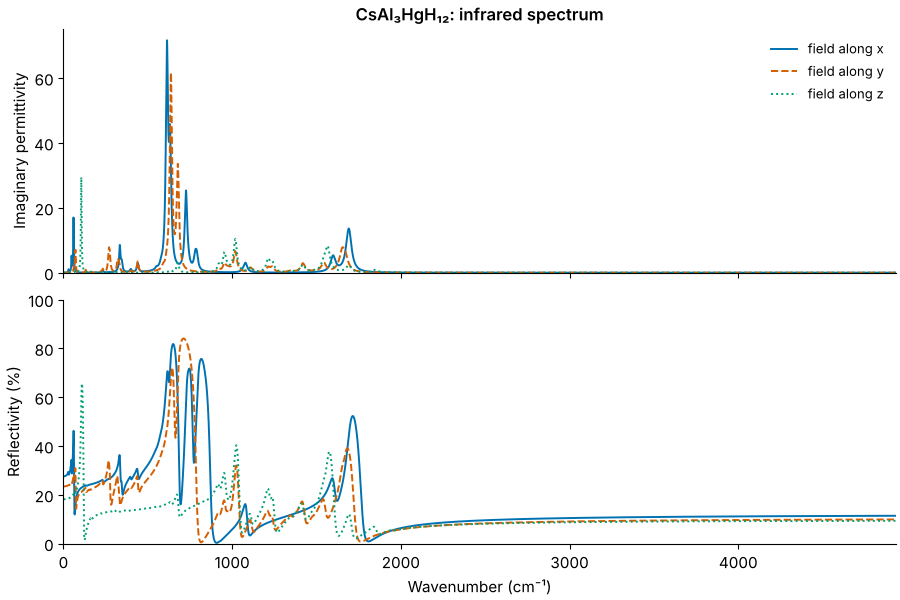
The imaginary permittivity (top) and the reflectivity at normal incidence (bottom) of polymorph F1 of CsAl3HgH12, for light polarised along each Cartesian axis. Each line has an assumed width of 3 cm⁻¹ plus 2% of its frequency.

Without damping, the widest bands of negative permittivity are 1694–1771 cm⁻¹ along x; 678–789 cm⁻¹ along y; 1566–1609 cm⁻¹ along z. The widest bands were found on a grid that stops at some weak modes' narrow breaks and steps over others; with no break under 0.5 cm⁻¹ ending one, the widest is 790–872 cm⁻¹ along x; only bands with an end that moves by over 3% are named, and only for this ordering.

## Error bars

The whole strength is 27950 ± 114 km/mol per formula unit. Worked out again, it changes by 113.9 with the Born charges raised by the program's estimate of their error. With the field's response in HSE06 instead it is 28783 km/mol per formula unit, which the error bar leaves out.

The error bars are numerical, and rounded up. They leave out the functional's own error, which is usually the larger, and all effects of temperature.

## Limits

Widths are assumed. Overtones, combinations, free carriers and the shifts that a powder's grains cause are left out.
